# Infrared spectrum and reflectivity: Si3Ge3C10Se2S2N20F20, polymorph S2

The nominal charges in Si3Ge3C10Se2S2N20F20 are Si +4, Ge +4, C +4, Se +4, S +4, N -3 and F -1.

## The lines

A vibration absorbs infrared light if it moves charge. Its dipole p is the sum over the atoms of the Born charge times the mass-weighted eigenvector over the root of the mass. The modes are from r²SCAN+rVV10 and the Born charges from r²SCAN, both in our DFT code. A line's strength, averaged over directions, is 974.88 |p|² in km/mol of cells, with p in e/√amu. For the strongest, at 2296 cm⁻¹ (A), that is 974.88 × 3.33548 = 3251.7 km/mol, and the cell holds one formula unit.

| cm⁻¹ | µm | Symmetry | Strength (km/mol per formula unit) | Share of all (%) | Share along x, y, z (%) | Kinetic energy and motion |
| --- | --- | --- | --- | --- | --- | --- |
| 17.2 | 582.7 | A | 0.233 | 0.0 | 18 67 15 | N 33%, F 30% |
| 22.1 | 452.6 | A | 0.469 | 0.0 | 4 91 6 | F 39%, N 36% |
| 25.0 | 399.4 | A | 0.270 | 0.0 | 0 99 1 | N 46%, F 32% |
| 29.2 | 342.1 | A | 0.138 | 0.0 | 2 89 9 | F 39%, N 32% |
| 30.4 | 328.9 | A | 0.687 | 0.0 | 15 2 83 | F 39%, N 32% |
| 31.9 | 313.4 | A | 0.0564 | 0.0 | 56 1 43 | N 47%, F 33% |
| 35.2 | 284.4 | A | 0.333 | 0.0 | 0 47 53 | N 45%, F 37% |
| 36.5 | 274.2 | A | 0.596 | 0.0 | 16 20 64 | F 52%, N 36% |
| 37.0 | 270.1 | A | 0.530 | 0.0 | 1 48 50 | N 59%, F 29% |
| 39.4 | 253.7 | A | 0.286 | 0.0 | 73 27 0 | N 38%, F 29% |
| 40.3 | 248.4 | A | 0.554 | 0.0 | 53 0 47 | N 40%, F 31% |
| 41.1 | 243.2 | A | 0.147 | 0.0 | 2 32 66 | F 42%, N 30% |
| 41.9 | 238.4 | A | 0.439 | 0.0 | 64 8 28 | N 53%, F 28% |
| 42.6 | 234.8 | A | 0.335 | 0.0 | 0 2 98 | N 54%, F 28% |
| 43.6 | 229.1 | A | 0.0095 | 0.0 | 58 21 20 | N 46%, F 35% |
| 44.9 | 222.9 | A | 0.0731 | 0.0 | 13 4 83 | F 43%, N 30% |
| 49.1 | 203.9 | A | 0.441 | 0.0 | 32 57 10 | N 88% |
| 50.1 | 199.6 | A | 0.140 | 0.0 | 23 22 55 | N 71%, F 15% |
| 50.8 | 196.9 | A | 0.0285 | 0.0 | 27 55 18 | F 37%, N 37% |
| 51.5 | 194.0 | A | 0.834 | 0.0 | 27 66 7 | N 41%, F 29% |
| 53.6 | 186.5 | A | 0.0141 | 0.0 | 0 7 93 | N 41%, F 40% |
| 55.6 | 179.8 | A | 1.69 | 0.0 | 75 5 20 | N 50%, F 31% |
| 56.6 | 176.8 | A | 1.27 | 0.0 | 38 18 44 | N 56%, F 32% |
| 59.2 | 169.0 | A | 0.244 | 0.0 | 49 32 19 | N 43%, F 24%, Se 21% |
| 62.6 | 159.6 | A | 0.838 | 0.0 | 18 10 72 | N 62%, F 30% |
| 63.0 | 158.8 | A | 0.809 | 0.0 | 1 7 93 | N 71%, F 21% |
| 64.4 | 155.3 | A | 0.901 | 0.0 | 39 15 46 | N 54%, F 29% |
| 66.0 | 151.6 | A | 0.507 | 0.0 | 0 87 13 | N 75%, F 15% |
| 66.6 | 150.2 | A | 1.24 | 0.0 | 12 0 88 | N 59%, F 26% |
| 68.5 | 145.9 | A | 0.263 | 0.0 | 0 15 85 | N 47%, F 32% |
| 69.2 | 144.6 | A | 0.134 | 0.0 | 70 28 2 | N 69%, F 17% |
| 71.4 | 140.0 | A | 1.81 | 0.0 | 6 24 70 | N 54%, F 24% |
| 72.8 | 137.4 | A | 0.284 | 0.0 | 56 6 38 | N 61%, F 25% |
| 74.4 | 134.5 | A | 0.0780 | 0.0 | 9 2 89 | N 64%, F 23% |
| 75.0 | 133.3 | A | 1.18 | 0.0 | 38 8 53 | N 68%, F 21% |
| 75.8 | 131.9 | A | 1.17 | 0.0 | 1 0 99 | N 51%, F 39% |
| 76.5 | 130.7 | A | 0.178 | 0.0 | 6 39 55 | N 60%, F 26% |
| 80.8 | 123.7 | A | 1.05 | 0.0 | 9 4 87 | F 52%, N 34% |
| 82.5 | 121.2 | A | 1.96 | 0.0 | 46 43 11 | N 46%, F 40% |
| 83.6 | 119.7 | A | 1.06 | 0.0 | 0 35 65 | N 79% |
| 84.1 | 118.9 | A | 0.362 | 0.0 | 18 53 29 | N 77% |
| 84.3 | 118.6 | A | 0.217 | 0.0 | 12 37 51 | N 61%, F 29% |
| 87.9 | 113.8 | A | 0.232 | 0.0 | 52 8 39 | N 68% |
| 88.6 | 112.9 | A | 1.52 | 0.0 | 6 11 84 | N 70%, F 20% |
| 90.3 | 110.7 | A | 0.394 | 0.0 | 4 4 92 | N 63%, F 24% |
| 91.8 | 108.9 | A | 0.411 | 0.0 | 9 72 19 | N 65%, F 29% |
| 93.1 | 107.4 | A | 0.560 | 0.0 | 19 5 76 | N 76%, F 16% |
| 93.4 | 107.1 | A | 0.246 | 0.0 | 84 8 8 | N 68%, F 26% |
| 95.6 | 104.6 | A | 0.607 | 0.0 | 0 45 55 | N 67%, F 27% |
| 96.6 | 103.6 | A | 0.290 | 0.0 | 28 9 63 | N 73%, F 16% |
| 100.3 | 99.7 | A | 0.0960 | 0.0 | 6 0 93 | N 70%, F 24% |
| 101.4 | 98.6 | A | 1.02 | 0.0 | 8 0 91 | N 76%, F 18% |
| 102.3 | 97.7 | A | 0.509 | 0.0 | 42 8 50 | N 54%, F 38% |
| 103.5 | 96.6 | A | 0.471 | 0.0 | 91 0 9 | N 77%, F 17% |
| 105.4 | 94.9 | A | 0.357 | 0.0 | 3 1 95 | N 81%, F 15% |
| 106.1 | 94.3 | A | 0.252 | 0.0 | 60 15 25 | N 57%, F 38% |
| 108.1 | 92.5 | A | 0.0844 | 0.0 | 53 47 1 | N 75%, F 15% |
| 110.0 | 90.9 | A | 1.01 | 0.0 | 80 13 7 | N 66%, F 29% |
| 112.8 | 88.7 | A | 0.848 | 0.0 | 0 53 47 | N 84% |
| 113.6 | 88.0 | A | 0.0436 | 0.0 | 64 17 19 | N 78%, F 16% |
| 116.9 | 85.6 | A | 0.539 | 0.0 | 36 64 0 | N 74%, F 20% |
| 118.4 | 84.5 | A | 0.922 | 0.0 | 39 0 60 | N 65%, F 25% |
| 121.0 | 82.6 | A | 1.06 | 0.0 | 64 35 0 | N 76% |
| 122.2 | 81.8 | A | 0.596 | 0.0 | 47 26 27 | N 87% |
| 124.7 | 80.2 | A | 1.23 | 0.0 | 19 73 8 | N 47%, F 44% |
| 125.6 | 79.6 | A | 2.21 | 0.0 | 74 14 12 | N 52%, F 38% |
| 126.8 | 78.8 | A | 0.284 | 0.0 | 7 25 68 | F 73%, N 17% |
| 128.7 | 77.7 | A | 0.566 | 0.0 | 15 16 70 | N 58%, F 35% |
| 131.9 | 75.8 | A | 0.829 | 0.0 | 64 30 6 | N 85% |
| 134.5 | 74.3 | A | 3.67 | 0.0 | 34 1 65 | N 71%, F 24% |
| 137.5 | 72.7 | A | 4.89 | 0.0 | 1 30 69 | F 40%, N 30%, Ge 18% |
| 142.9 | 70.0 | A | 2.30 | 0.0 | 34 35 31 | N 62%, F 28% |
| 144.9 | 69.0 | A | 0.133 | 0.0 | 62 2 36 | N 73%, F 20% |
| 146.1 | 68.4 | A | 4.01 | 0.0 | 71 27 1 | N 62%, F 29% |
| 148.9 | 67.2 | A | 7.66 | 0.0 | 3 9 88 | F 47%, Ge 30% |
| 151.1 | 66.2 | A | 0.408 | 0.0 | 49 51 1 | N 59%, F 30% |
| 153.8 | 65.0 | A | 11.3 | 0.1 | 38 44 17 | F 47%, N 30% |
| 154.9 | 64.5 | A | 9.23 | 0.1 | 47 19 34 | F 55%, N 16% |
| 160.4 | 62.3 | A | 6.13 | 0.0 | 32 68 0 | F 51%, S 18%, Ge 16% |
| 161.7 | 61.8 | A | 8.15 | 0.0 | 93 6 1 | F 45%, N 24% |
| 170.8 | 58.5 | A | 0.935 | 0.0 | 8 18 74 | F 51%, Se 17%, Ge 16% |
| 178.3 | 56.1 | A | 8.98 | 0.1 | 0 60 40 | F 41%, S 24%, Ge 17% |
| 179.5 | 55.7 | A | 46.8 | 0.3 | 72 9 19 | F 53%, Se 28% |
| 202.5 | 49.4 | A | 0.322 | 0.0 | 0 60 40 | F 33%, N 32%, C 20% |
| 210.5 | 47.5 | A | 6.07 | 0.0 | 1 57 43 | Se 45%, F 33% |
| 219.1 | 45.7 | A | 9.19 | 0.1 | 18 1 82 | F 47%, C 30% |
| 232.6 | 43.0 | A | 15.3 | 0.1 | 5 95 1 | F 59%, C 23% |
| 238.7 | 41.9 | A | 28.2 | 0.2 | 87 1 12 | F 49%, C 22% |
| 239.1 | 41.8 | A | 51.4 | 0.3 | 1 74 25 | F 62%, Ge 18% |
| 243.6 | 41.0 | A | 3.68 | 0.0 | 65 7 28 | F 50%, Se 40% |
| 247.5 | 40.4 | A | 26.9 | 0.2 | 31 63 7 | F 70%, C 15% |
| 249.5 | 40.1 | A | 12.0 | 0.1 | 11 66 23 | F 47%, C 34% |
| 257.3 | 38.9 | A | 5.55 | 0.0 | 59 10 30 | F 53%, C 36% |
| 261.0 | 38.3 | A | 6.86 | 0.0 | 87 0 13 | F 90% |
| 265.1 | 37.7 | A | 0.876 | 0.0 | 60 19 21 | F 98% |
| 269.9 | 37.1 | A | 9.48 | 0.1 | 97 2 1 | F 86% |
| 271.6 | 36.8 | A | 5.44 | 0.0 | 8 0 92 | F 88% |
| 273.1 | 36.6 | A | 1.23 | 0.0 | 0 2 98 | F 75% |
| 279.7 | 35.8 | A | 11.7 | 0.1 | 77 1 21 | F 32%, Se 29%, S 27% |
| 285.0 | 35.1 | A | 31.3 | 0.2 | 9 1 90 | C 47%, F 35%, Ge 15% |
| 289.1 | 34.6 | A | 32.0 | 0.2 | 0 52 48 | F 40%, Ge 29%, Se 24% |
| 290.5 | 34.4 | A | 56.5 | 0.3 | 81 17 2 | F 56%, Ge 17%, C 15% |
| 301.1 | 33.2 | A | 47.0 | 0.3 | 29 49 23 | C 46%, Ge 19%, F 17% |
| 308.0 | 32.5 | A | 158 | 1.0 | 49 5 46 | F 67%, Ge 23% |
| 315.0 | 31.7 | A | 24.5 | 0.1 | 31 16 53 | F 51%, C 26% |
| 328.9 | 30.4 | A | 37.0 | 0.2 | 64 18 19 | Ge 48%, Se 37% |
| 346.8 | 28.8 | A | 63.6 | 0.4 | 15 60 24 | C 48%, F 22% |
| 363.6 | 27.5 | A | 4.92 | 0.0 | 1 54 45 | F 45%, S 20% |
| 365.8 | 27.3 | A | 93.2 | 0.6 | 21 78 0 | F 56%, Si 20%, N 17% |
| 368.5 | 27.1 | A | 241 | 1.4 | 3 8 89 | F 71%, Si 21% |
| 372.2 | 26.9 | A | 110 | 0.7 | 73 1 27 | F 69%, Si 20% |
| 372.5 | 26.8 | A | 43.7 | 0.3 | 78 21 2 | F 76%, Si 18% |
| 375.0 | 26.7 | A | 17.2 | 0.1 | 3 9 88 | F 66%, Si 20% |
| 376.9 | 26.5 | A | 14.5 | 0.1 | 5 3 91 | F 72%, Si 20% |
| 377.9 | 26.5 | A | 85.6 | 0.5 | 1 98 1 | F 77%, Si 21% |
| 383.0 | 26.1 | A | 53.9 | 0.3 | 0 15 85 | F 72%, Si 20% |
| 397.2 | 25.2 | A | 119 | 0.7 | 30 2 67 | C 59%, F 17% |
| 424.9 | 23.5 | A | 48.6 | 0.3 | 57 1 42 | C 48%, S 35% |
| 465.9 | 21.5 | A | 5.69 | 0.0 | 69 0 31 | C 95% |
| 475.5 | 21.0 | A | 11.5 | 0.1 | 66 3 31 | C 94% |
| 487.4 | 20.5 | A | 34.2 | 0.2 | 12 0 88 | C 49%, N 28% |
| 500.2 | 20.0 | A | 10.9 | 0.1 | 24 21 56 | F 41%, S 32%, C 24% |
| 540.7 | 18.5 | A | 191 | 1.1 | 74 4 23 | C 74% |
| 546.8 | 18.3 | A | 69.4 | 0.4 | 43 16 41 | C 64%, S 21% |
| 572.6 | 17.5 | A | 11.6 | 0.1 | 92 5 3 | C 96% |
| 622.4 | 16.1 | A | 126 | 0.8 | 30 68 1 | F 78%, Ge 18% |
| 627.0 | 15.9 | A | 110 | 0.7 | 26 4 69 | C 59%, N 33% |
| 647.9 | 15.4 | A | 14.8 | 0.1 | 94 5 1 | C 90% |
| 667.8 | 15.0 | A | 175 | 1.0 | 36 10 54 | F 71%, C 18% |
| 678.8 | 14.7 | A | 282 | 1.7 | 38 4 58 | F 31%, C 26%, N 25% |
| 685.2 | 14.6 | A | 57.6 | 0.3 | 0 1 98 | F 43%, C 36% |
| 685.9 | 14.6 | A | 62.6 | 0.4 | 26 11 63 | C 46%, F 39% |
| 691.4 | 14.5 | A | 278 | 1.7 | 19 67 15 | F 80%, Ge 19% |
| 700.6 | 14.3 | A | 111 | 0.7 | 54 27 19 | F 83% |
| 711.2 | 14.1 | A | 107 | 0.6 | 68 6 26 | F 47%, C 35%, Ge 16% |
| 721.3 | 13.9 | A | 144 | 0.9 | 34 63 3 | F 75%, Ge 22% |
| 724.1 | 13.8 | A | 123 | 0.7 | 1 16 83 | F 43%, C 39%, Ge 15% |
| 730.4 | 13.7 | A | 86.5 | 0.5 | 27 24 49 | F 73%, Ge 24% |
| 781.7 | 12.8 | A | 0.281 | 0.0 | 18 26 57 | F 100% |
| 784.0 | 12.8 | A | 2.71 | 0.0 | 3 1 97 | F 100% |
| 813.2 | 12.3 | A | 50.5 | 0.3 | 84 2 15 | C 78% |
| 817.5 | 12.2 | A | 62.0 | 0.4 | 27 72 1 | C 66%, F 20% |
| 830.2 | 12.0 | A | 9.94 | 0.1 | 67 1 32 | C 77% |
| 867.7 | 11.5 | A | 674 | 4.0 | 0 7 93 | F 47%, Si 32% |
| 915.7 | 10.9 | A | 116 | 0.7 | 67 0 33 | C 89% |
| 982.1 | 10.2 | A | 539 | 3.2 | 39 61 0 | F 51%, Si 49% |
| 991.9 | 10.1 | A | 640 | 3.8 | 5 3 92 | Si 50%, F 50% |
| 998.4 | 10.0 | A | 126 | 0.8 | 12 75 13 | Si 51%, F 49% |
| 1003.3 | 10.0 | A | 280 | 1.7 | 83 9 8 | F 50%, Si 50% |
| 1005.6 | 9.9 | A | 187 | 1.1 | 8 92 0 | Si 50%, F 49% |
| 1013.5 | 9.9 | A | 632 | 3.8 | 42 25 33 | Si 50%, F 49% |
| 1020.1 | 9.8 | A | 282 | 1.7 | 8 58 34 | Si 49%, F 47% |
| 1024.3 | 9.8 | A | 284 | 1.7 | 0 9 91 | C 50%, Si 18%, F 16% |
| 1026.3 | 9.7 | A | 136 | 0.8 | 74 22 4 | Si 38%, F 37%, C 19% |
| 1084.0 | 9.2 | A | 169 | 1.0 | 98 1 1 | C 97% |
| 1225.0 | 8.2 | A | 464 | 2.8 | 52 31 17 | C 76%, F 22% |
| 1277.2 | 7.8 | A | 585 | 3.5 | 0 78 21 | C 95% |
| 1317.6 | 7.6 | A | 506 | 3.0 | 95 2 3 | C 99% |
| 1335.6 | 7.5 | A | 342 | 2.1 | 30 0 70 | C 85% |
| 1373.5 | 7.3 | A | 463 | 2.8 | 93 0 7 | C 90% |
| 1487.8 | 6.7 | A | 295 | 1.8 | 1 76 23 | C 100% |
| 1514.2 | 6.6 | A | 141 | 0.8 | 34 9 57 | C 97% |
| 1605.2 | 6.2 | A | 50.2 | 0.3 | 1 36 63 | N 72%, C 27% |
| 2175.9 | 4.6 | A | 2711 | 16.3 | 95 0 5 | C 100% |
| 2295.6 | 4.4 | A | 3252 | 19.5 | 1 0 99 | C 69%, N 31% |
| 2405.9 | 4.2 | A | 0.121 | 0.0 | 71 8 20 | N 100%; stretches N–N |
| 2406.9 | 4.2 | A | 0.154 | 0.0 | 24 7 69 | N 100%; stretches N–N |
| 2407.7 | 4.2 | A | 0.988 | 0.0 | 60 35 5 | N 100%; stretches N–N |
| 2408.8 | 4.2 | A | 0.0930 | 0.0 | 32 4 64 | N 100%; stretches N–N |
| 2409.2 | 4.2 | A | 0.801 | 0.0 | 6 32 61 | N 100%; stretches N–N |
| 2410.9 | 4.1 | A | 0.444 | 0.0 | 75 7 19 | N 100%; stretches N–N |
| 2411.8 | 4.1 | A | 0.0407 | 0.0 | 28 53 19 | N 100%; stretches N–N |
| 2413.1 | 4.1 | A | 0.204 | 0.0 | 3 0 97 | N 100%; stretches N–N |
| 2415.7 | 4.1 | A | 0.223 | 0.0 | 2 0 98 | N 100%; stretches N–N |

The modes at 7 cm⁻¹ (A), 13 cm⁻¹ (A) and 16 cm⁻¹ (A) can't be told from zero, as the noise in the force constants is worth up to 26 cm⁻¹ there.

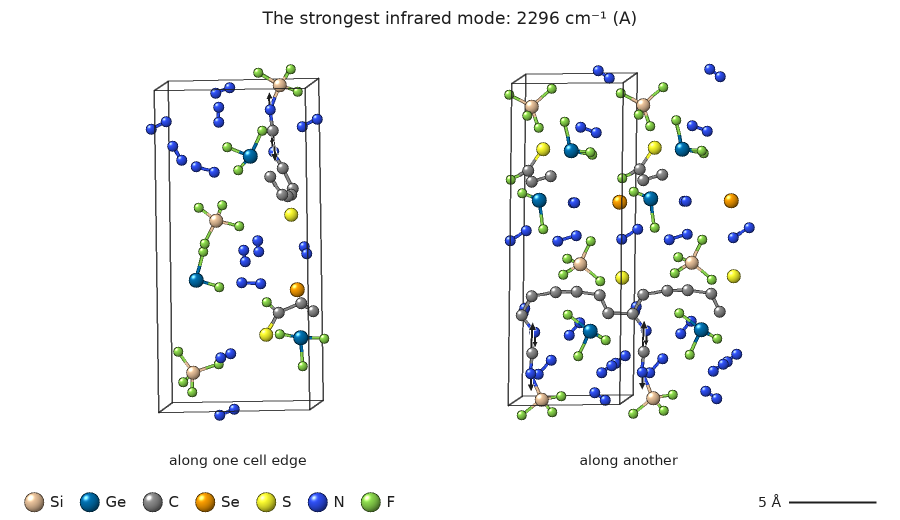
The strongest infrared mode of polymorph S2 of Si3Ge3C10Se2S2N20F20, at 2296 cm⁻¹ (A). Its kinetic energy and motion: C 69%, N 31%. The arrows give the atoms' displacements, much enlarged and seen along two edges of the cell. Those under 15% of the largest are left out.

## The spectrum

A line's oscillator tensor is S(αβ) = 4π(e²/4πε₀) p(α) p(β)/V, with e²/4πε₀ = 14.400 eV Å and V = 1020.26 Å³, times 521.47² to put it in cm⁻². With ε∞, from the permittivity's run, in the last row:

| cm⁻¹ | S xx | yy | zz | yz | xz | xy |
| --- | --- | --- | --- | --- | --- | --- |
| 17.2 | 2 | 8 | 2 | 4 | -2 | -4 |
| 22.1 | 1 | 21 | 1 | -5 | -1 | 4 |
| 25.0 | 0 | 13 | 0 | -1 | 0 | 0 |
| 29.2 | 0 | 6 | 1 | -2 | 0 | 1 |
| 30.4 | 5 | 1 | 28 | -4 | 12 | -2 |
| 31.9 | 2 | 0 | 1 | 0 | -1 | 0 |
| 35.2 | 0 | 8 | 9 | -8 | 0 | 0 |
| 36.5 | 5 | 6 | 19 | 11 | 9 | 5 |
| 37.0 | 0 | 13 | 13 | -13 | 2 | -2 |
| 39.4 | 10 | 4 | 0 | 0 | 1 | -6 |
| 40.3 | 15 | 0 | 13 | 0 | 14 | 0 |
| 41.1 | 0 | 2 | 5 | -3 | 1 | -1 |
| 41.9 | 14 | 2 | 6 | 3 | 9 | 5 |
| 42.6 | 0 | 0 | 16 | -2 | -1 | 0 |
| 43.6 | 0 | 0 | 0 | 0 | 0 | 0 |
| 44.9 | 0 | 0 | 3 | -1 | 1 | 0 |
| 49.1 | 7 | 13 | 2 | -5 | 4 | -9 |
| 50.1 | 2 | 2 | 4 | 2 | 2 | 2 |
| 50.8 | 0 | 1 | 0 | 0 | 0 | 1 |
| 51.5 | 11 | 27 | 3 | -9 | 6 | -18 |
| 53.6 | 0 | 0 | 1 | 0 | 0 | 0 |
| 55.6 | 63 | 4 | 16 | 9 | 32 | 17 |
| 56.6 | 24 | 11 | 28 | 18 | 26 | 16 |
| 59.2 | 6 | 4 | 2 | 3 | -4 | -5 |
| 62.6 | 8 | 4 | 30 | 11 | 15 | 6 |
| 63.0 | 0 | 3 | 37 | -10 | -3 | 1 |
| 64.4 | 17 | 7 | 21 | -12 | 19 | -11 |
| 66.0 | 0 | 22 | 3 | -8 | 0 | 0 |
| 66.6 | 7 | 0 | 54 | -1 | 20 | 0 |
| 68.5 | 0 | 2 | 11 | 5 | 1 | 0 |
| 69.2 | 5 | 2 | 0 | 0 | -1 | -3 |
| 71.4 | 5 | 22 | 62 | -37 | 18 | -11 |
| 72.8 | 8 | 1 | 5 | -2 | -6 | 3 |
| 74.4 | 0 | 0 | 3 | 1 | -1 | 0 |
| 75.0 | 22 | 5 | 31 | -12 | 26 | -10 |
| 75.8 | 0 | 0 | 57 | -2 | 5 | 0 |
| 76.5 | 1 | 3 | 5 | 4 | -2 | -1 |
| 80.8 | 5 | 2 | 45 | 10 | -15 | -3 |
| 82.5 | 45 | 42 | 10 | -21 | 22 | -43 |
| 83.6 | 0 | 19 | 34 | 25 | 0 | 0 |
| 84.1 | 3 | 9 | 5 | 7 | 4 | 5 |
| 84.3 | 1 | 4 | 5 | 5 | -3 | -2 |
| 87.9 | 6 | 1 | 4 | -2 | 5 | -2 |
| 88.6 | 4 | 8 | 63 | -23 | 16 | -6 |
| 90.3 | 1 | 1 | 18 | -4 | 4 | -1 |
| 91.8 | 2 | 15 | 4 | -8 | -3 | 5 |
| 93.1 | 5 | 1 | 21 | 5 | -11 | -3 |
| 93.4 | 10 | 1 | 1 | -1 | 3 | -3 |
| 95.6 | 0 | 13 | 16 | 15 | 1 | 1 |
| 96.6 | 4 | 1 | 9 | -3 | 6 | -2 |
| 100.3 | 0 | 0 | 4 | 0 | -1 | 0 |
| 101.4 | 4 | 0 | 46 | -3 | -14 | 1 |
| 102.3 | 11 | 2 | 13 | 5 | 12 | 5 |
| 103.5 | 21 | 0 | 2 | 0 | -7 | 0 |
| 105.4 | 1 | 0 | 17 | 2 | -3 | 0 |
| 106.1 | 7 | 2 | 3 | -2 | -5 | 4 |
| 108.1 | 2 | 2 | 0 | 0 | 0 | -2 |
| 110.0 | 40 | 7 | 3 | 5 | -12 | -16 |
| 112.8 | 0 | 22 | 20 | 21 | -1 | -1 |
| 113.6 | 1 | 0 | 0 | 0 | 1 | -1 |
| 116.9 | 10 | 17 | 0 | 1 | 1 | 13 |
| 118.4 | 18 | 0 | 28 | 1 | 22 | 1 |
| 121.0 | 34 | 19 | 0 | 2 | -3 | -25 |
| 122.2 | 14 | 8 | 8 | -8 | 10 | -10 |
| 124.7 | 12 | 44 | 5 | -15 | -8 | 23 |
| 125.6 | 81 | 16 | 13 | -14 | -32 | 36 |
| 126.8 | 1 | 4 | 10 | -6 | 3 | -2 |
| 128.7 | 4 | 4 | 20 | 9 | -9 | -4 |
| 131.9 | 26 | 12 | 2 | -5 | -8 | 18 |
| 134.5 | 62 | 2 | 118 | 16 | -85 | -12 |
| 137.5 | 3 | 73 | 166 | 110 | 24 | 16 |
| 142.9 | 39 | 40 | 35 | 37 | 37 | 39 |
| 144.9 | 4 | 0 | 2 | -1 | -3 | 1 |
| 146.1 | 141 | 55 | 3 | 13 | 20 | 88 |
| 148.9 | 11 | 35 | 332 | -108 | 61 | -20 |
| 151.1 | 10 | 10 | 0 | 1 | -1 | -10 |
| 153.8 | 213 | 248 | 98 | 156 | 144 | 230 |
| 154.9 | 214 | 87 | 155 | -116 | -182 | 137 |
| 160.4 | 96 | 207 | 0 | 4 | 3 | 141 |
| 161.7 | 376 | 23 | 3 | -9 | 35 | -94 |
| 170.8 | 4 | 8 | 34 | 17 | 11 | 5 |
| 178.3 | 2 | 266 | 176 | -217 | 18 | -22 |
| 179.5 | 1657 | 212 | 445 | -307 | -858 | 592 |
| 202.5 | 0 | 10 | 6 | -8 | 0 | 0 |
| 210.5 | 2 | 170 | 129 | 148 | -14 | -16 |
| 219.1 | 81 | 3 | 371 | 32 | -173 | -15 |
| 232.6 | 36 | 715 | 5 | -59 | 13 | -161 |
| 238.7 | 1214 | 16 | 166 | 52 | -448 | -140 |
| 239.1 | 31 | 1888 | 626 | 1087 | 140 | 243 |
| 243.6 | 119 | 13 | 51 | 25 | -78 | -39 |
| 247.5 | 408 | 834 | 87 | 270 | 189 | 584 |
| 249.5 | 64 | 394 | 136 | 231 | 93 | 159 |
| 257.3 | 163 | 29 | 83 | -49 | -116 | 68 |
| 261.0 | 296 | 1 | 43 | 5 | -112 | -12 |
| 265.1 | 26 | 8 | 9 | 9 | -15 | -15 |
| 269.9 | 455 | 8 | 6 | -7 | -51 | 60 |
| 271.6 | 21 | 1 | 247 | 17 | 72 | 5 |
| 273.1 | 0 | 1 | 60 | 7 | -1 | 0 |
| 279.7 | 448 | 8 | 125 | 31 | -237 | -59 |
| 285.0 | 146 | 12 | 1390 | -129 | -451 | 42 |
| 289.1 | 2 | 827 | 752 | 788 | 40 | 42 |
| 290.5 | 2262 | 486 | 47 | 151 | -326 | -1048 |
| 301.1 | 669 | 1132 | 525 | -771 | -593 | 871 |
| 308.0 | 3818 | 407 | 3616 | -1213 | -3715 | 1246 |
| 315.0 | 382 | 192 | 640 | 351 | 494 | 271 |
| 328.9 | 1168 | 324 | 341 | -332 | -631 | 615 |
| 346.8 | 485 | 1898 | 763 | 1204 | 608 | 959 |
| 363.6 | 1 | 132 | 109 | -120 | -13 | 14 |
| 365.8 | 976 | 3618 | 17 | -246 | 128 | -1879 |
| 368.5 | 392 | 909 | 10607 | 3105 | 2039 | 597 |
| 372.2 | 3958 | 41 | 1454 | -244 | -2399 | 403 |
| 372.5 | 1678 | 445 | 40 | -134 | -260 | 864 |
| 375.0 | 29 | 74 | 748 | -236 | 146 | -46 |
| 376.9 | 37 | 25 | 654 | -127 | -156 | 30 |
| 377.9 | 39 | 4167 | 29 | -350 | 34 | -405 |
| 383.0 | 6 | 398 | 2263 | -949 | 118 | -50 |
| 397.2 | 1797 | 126 | 3976 | 708 | 2673 | 476 |
| 424.9 | 1370 | 19 | 1015 | 137 | -1179 | -159 |
| 465.9 | 193 | 0 | 88 | -5 | 130 | -7 |
| 475.5 | 376 | 15 | 176 | -52 | 257 | -75 |
| 487.4 | 206 | 2 | 1482 | 58 | -552 | -22 |
| 500.2 | 128 | 112 | 302 | 184 | -196 | -120 |
| 540.7 | 6955 | 378 | 2129 | -897 | -3848 | 1621 |
| 546.8 | 1466 | 556 | 1414 | -886 | 1440 | -903 |
| 572.6 | 526 | 31 | 15 | 21 | -89 | -127 |
| 622.4 | 1890 | 4241 | 82 | 588 | 393 | 2831 |
| 627.0 | 1428 | 232 | 3764 | 934 | -2318 | -575 |
| 647.9 | 687 | 36 | 9 | -18 | 79 | -157 |
| 667.8 | 3087 | 904 | 4655 | 2051 | -3791 | -1670 |
| 678.8 | 5310 | 534 | 8119 | 2082 | 6566 | 1684 |
| 685.2 | 9 | 36 | 2803 | 319 | 155 | 18 |
| 685.9 | 795 | 354 | 1950 | -831 | 1245 | -530 |
| 691.4 | 2583 | 9153 | 2010 | 4289 | -2278 | -4862 |
| 700.6 | 2972 | 1461 | 1068 | -1249 | -1782 | 2084 |
| 711.2 | 3577 | 312 | 1383 | -657 | 2224 | -1057 |
| 721.3 | 2412 | 4490 | 221 | 996 | -730 | -3291 |
| 724.1 | 70 | 958 | 5033 | -2196 | 595 | -260 |
| 730.4 | 1172 | 1008 | 2097 | 1454 | 1568 | 1087 |
| 781.7 | 2 | 4 | 8 | 5 | -4 | -3 |
| 784.0 | 4 | 1 | 130 | -10 | 21 | -2 |
| 813.2 | 2094 | 40 | 364 | -121 | 873 | -291 |
| 817.5 | 831 | 2210 | 28 | -248 | -152 | 1355 |
| 830.2 | 330 | 4 | 158 | -24 | 228 | -35 |
| 867.7 | 26 | 2369 | 30933 | 8561 | 891 | 247 |
| 915.7 | 3867 | 1 | 1874 | -43 | -2692 | 61 |
| 982.1 | 10484 | 16171 | 9 | -373 | 300 | -13020 |
| 991.9 | 1732 | 886 | 29034 | 5072 | -7091 | -1239 |
| 998.4 | 727 | 4689 | 838 | -1982 | 780 | -1846 |
| 1003.3 | 11502 | 1241 | 1131 | 1185 | 3606 | 3779 |
| 1005.6 | 768 | 8470 | 13 | -332 | -100 | 2550 |
| 1013.5 | 13190 | 7714 | 10383 | -8950 | -11703 | 10087 |
| 1020.1 | 1066 | 8121 | 4757 | -6215 | 2251 | -2942 |
| 1024.3 | 2 | 1333 | 12729 | 4120 | -157 | -51 |
| 1026.3 | 5000 | 1483 | 251 | 610 | 1120 | 2723 |
| 1084.0 | 8222 | 76 | 60 | -68 | -705 | 793 |
| 1225.0 | 11966 | 7095 | 3881 | -5248 | -6815 | 9215 |
| 1277.2 | 42 | 22726 | 6190 | 11861 | 507 | 972 |
| 1317.6 | 23890 | 459 | 697 | -565 | 4081 | -3310 |
| 1335.6 | 5063 | 17 | 11831 | -454 | -7740 | 297 |
| 1373.5 | 21222 | 36 | 1641 | 244 | 5901 | 876 |
| 1487.8 | 171 | 11050 | 3391 | 6122 | -763 | -1377 |
| 1514.2 | 2373 | 622 | 3965 | -1570 | 3068 | -1215 |
| 1605.2 | 13 | 896 | 1573 | -1187 | 146 | -110 |
| 2175.9 | 127033 | 184 | 6881 | -1125 | -29565 | 4832 |
| 2295.6 | 1140 | 306 | 159421 | -6987 | -13480 | 591 |
| 2405.9 | 4 | 0 | 1 | 1 | 2 | 1 |
| 2406.9 | 2 | 1 | 5 | -2 | -3 | 1 |
| 2407.7 | 29 | 17 | 3 | 7 | 9 | 22 |
| 2408.8 | 1 | 0 | 3 | 1 | -2 | -1 |
| 2409.2 | 3 | 13 | 24 | -18 | -8 | 6 |
| 2410.9 | 16 | 1 | 4 | 2 | -8 | -5 |
| 2411.8 | 1 | 1 | 0 | -1 | 0 | -1 |
| 2413.1 | 0 | 0 | 10 | 0 | -2 | 0 |
| 2415.7 | 0 | 0 | 11 | 0 | -2 | 0 |
| ε∞ | 4.812 | 2.168 | 2.206 | 0.019 | -0.171 | 0.072 |

Each line is a damped oscillator, which adds S/(ω₀² − ω² − iγω) to ε∞. A harmonic calculation gives no γ, so for drawing and tabulating the curves it is set to 3 cm⁻¹ plus 2% of ω₀, which is a setting and not a result. The peaks' heights rest on that, and their areas don't. With the complex index N = √ε, the reflectivity at normal incidence is |(N − 1)/(N + 1)|² and the absorption coefficient is 4πω Im N, with ω in cm⁻¹. Where a line is strong enough for its longitudinal frequency to lie well above it compared with the damping, the real part of the permittivity along its polarisation is negative over much of the range between the two, so light of that polarisation is strongly reflected there (a reststrahlen band), with a peak reflectivity that depends on the assumed damping. The permittivity has off-diagonal entries, which mix the polarisations, so these curves from its diagonal are approximate.

| cm⁻¹ | ε xx (real, imaginary) | ε yy (real, imaginary) | ε zz (real, imaginary) | Reflectivity along x, y, z (%) | Mean absorption (cm⁻¹) |
| --- | --- | --- | --- | --- | --- |
| 40 | 5.51, 0.23 | 2.55, 0.10 | 2.93, 0.25 | 16.2 5.3 7.0 | 25.7 |
| 80 | 5.43, 0.10 | 2.64, 0.10 | 2.77, 0.27 | 15.9 5.7 6.3 | 44.8 |
| 120 | 5.53, 0.14 | 2.66, 0.09 | 2.85, 0.09 | 16.3 5.8 6.5 | 42.1 |
| 160 | 5.48, 0.55 | 2.50, 0.33 | 2.63, 0.13 | 16.3 5.3 5.7 | 175 |
| 200 | 5.16, 0.06 | 2.64, 0.06 | 2.82, 0.05 | 15.1 5.7 6.4 | 40.0 |
| 240 | 5.32, 0.73 | 2.38, 1.19 | 2.83, 0.47 | 15.9 7.1 6.8 | 678 |
| 280 | 5.62, 0.46 | 2.63, 0.16 | 3.35, 0.46 | 16.6 5.7 8.9 | 318 |
| 320 | 4.68, 0.39 | 2.40, 0.16 | 2.36, 0.38 | 13.6 4.7 4.8 | 352 |
| 360 | 5.52, 0.43 | 2.98, 0.71 | 4.00, 0.98 | 16.3 7.8 11.9 | 810 |
| 400 | 4.50, 0.41 | 1.73, 0.13 | 1.33, 0.89 | 13.0 1.9 3.6 | 867 |
| 440 | 4.76, 0.07 | 2.08, 0.02 | 2.02, 0.08 | 13.8 3.3 3.0 | 99.2 |
| 480 | 4.96, 0.09 | 2.21, 0.02 | 2.38, 0.16 | 14.5 3.8 4.6 | 159 |
| 520 | 5.26, 0.13 | 2.30, 0.02 | 2.42, 0.07 | 15.4 4.2 4.7 | 129 |
| 560 | 4.68, 0.18 | 2.30, 0.04 | 2.28, 0.10 | 13.5 4.2 4.2 | 209 |
| 600 | 5.03, 0.08 | 2.49, 0.07 | 2.59, 0.07 | 14.7 5.0 5.5 | 152 |
| 640 | 5.06, 0.18 | 2.30, 0.12 | 2.59, 0.21 | 14.8 4.2 5.5 | 389 |
| 680 | 4.99, 0.76 | 2.70, 0.43 | 2.45, 1.25 | 14.9 6.2 7.5 | 1960 |
| 720 | 4.53, 0.47 | 2.07, 0.56 | 2.20, 0.58 | 13.2 4.0 4.5 | 1494 |
| 760 | 4.71, 0.06 | 2.05, 0.06 | 2.15, 0.09 | 13.6 3.2 3.6 | 202 |
| 800 | 4.91, 0.09 | 2.24, 0.06 | 2.43, 0.08 | 14.3 3.9 4.8 | 219 |
| 840 | 4.85, 0.06 | 2.23, 0.06 | 2.83, 0.24 | 14.1 3.9 6.6 | 368 |
| 880 | 5.00, 0.05 | 2.24, 0.08 | 1.53, 0.75 | 14.6 4.0 3.0 | 1224 |
| 920 | 5.01, 0.22 | 2.41, 0.06 | 2.14, 0.20 | 14.7 4.7 3.6 | 526 |
| 960 | 5.32, 0.20 | 2.75, 0.24 | 2.62, 0.23 | 15.6 6.2 5.7 | 743 |
| 1000 | 5.13, 1.01 | 2.29, 1.03 | 1.97, 1.29 | 15.5 6.3 6.6 | 4152 |
| 1040 | 4.34, 0.29 | 1.53, 0.28 | 1.29, 0.40 | 12.4 1.4 1.1 | 1550 |
| 1080 | 4.68, 0.34 | 1.88, 0.06 | 1.75, 0.08 | 13.6 2.4 2.0 | 586 |
| 1120 | 4.64, 0.07 | 2.01, 0.03 | 1.93, 0.04 | 13.4 3.0 2.6 | 188 |
| 1160 | 4.79, 0.04 | 2.11, 0.03 | 2.03, 0.03 | 13.9 3.4 3.1 | 152 |
| 1200 | 4.95, 0.11 | 2.23, 0.08 | 2.13, 0.05 | 14.4 3.9 3.5 | 343 |
| 1240 | 4.71, 0.20 | 2.16, 0.18 | 2.10, 0.09 | 13.7 3.7 3.4 | 728 |
| 1280 | 4.96, 0.13 | 1.91, 0.62 | 2.11, 0.20 | 14.5 3.6 3.5 | 1716 |
| 1320 | 4.79, 0.71 | 1.88, 0.08 | 2.20, 0.19 | 14.2 2.5 3.9 | 1421 |
| 1360 | 4.73, 0.39 | 1.98, 0.03 | 1.97, 0.12 | 13.8 2.9 2.9 | 812 |
| 1400 | 4.39, 0.16 | 2.04, 0.02 | 2.04, 0.04 | 12.5 3.1 3.1 | 337 |
| 1440 | 4.56, 0.04 | 2.10, 0.03 | 2.11, 0.03 | 13.1 3.4 3.4 | 182 |
| 1480 | 4.65, 0.03 | 2.14, 0.19 | 2.16, 0.08 | 13.4 3.6 3.6 | 630 |
| 1520 | 4.66, 0.06 | 1.97, 0.06 | 2.07, 0.09 | 13.4 2.8 3.3 | 426 |
| 1560 | 4.69, 0.02 | 2.03, 0.02 | 2.11, 0.02 | 13.6 3.1 3.4 | 113 |
| 1600 | 4.72, 0.01 | 2.05, 0.02 | 2.13, 0.04 | 13.7 3.2 3.5 | 148 |
| 1640 | 4.74, 0.01 | 2.06, 0.01 | 2.14, 0.01 | 13.7 3.2 3.5 | 61.1 |
| 1680 | 4.76, 0.01 | 2.07, 0.00 | 2.16, 0.01 | 13.8 3.2 3.6 | 39.3 |
| 1720 | 4.77, 0.01 | 2.08, 0.00 | 2.17, 0.01 | 13.8 3.3 3.7 | 33.4 |
| 1760 | 4.79, 0.01 | 2.09, 0.00 | 2.19, 0.01 | 13.9 3.3 3.7 | 31.6 |
| 1800 | 4.80, 0.01 | 2.10, 0.00 | 2.20, 0.01 | 13.9 3.4 3.8 | 32.1 |
| 1840 | 4.82, 0.01 | 2.10, 0.00 | 2.21, 0.01 | 14.0 3.4 3.8 | 34.3 |
| 1880 | 4.84, 0.01 | 2.11, 0.00 | 2.22, 0.01 | 14.1 3.4 3.9 | 38.8 |
| 1920 | 4.86, 0.01 | 2.11, 0.00 | 2.24, 0.01 | 14.1 3.4 4.0 | 46.1 |
| 1960 | 4.88, 0.02 | 2.12, 0.00 | 2.26, 0.01 | 14.2 3.4 4.0 | 58.2 |
| 2000 | 4.92, 0.02 | 2.12, 0.00 | 2.27, 0.01 | 14.3 3.4 4.1 | 78.9 |
| 2040 | 4.97, 0.04 | 2.12, 0.00 | 2.30, 0.02 | 14.5 3.5 4.2 | 118 |
| 2080 | 5.05, 0.07 | 2.12, 0.00 | 2.33, 0.02 | 14.8 3.5 4.3 | 205 |
| 2120 | 5.21, 0.19 | 2.13, 0.00 | 2.38, 0.04 | 15.3 3.5 4.5 | 476 |
| 2160 | 5.35, 0.86 | 2.13, 0.00 | 2.44, 0.09 | 16.1 3.5 4.8 | 1951 |
| 2200 | 4.14, 0.60 | 2.13, 0.00 | 2.47, 0.12 | 11.9 3.5 5.0 | 1721 |
| 2240 | 4.37, 0.15 | 2.13, 0.00 | 2.67, 0.24 | 12.5 3.5 5.9 | 1023 |
| 2280 | 4.51, 0.07 | 2.13, 0.00 | 2.79, 1.02 | 12.9 3.5 7.8 | 3025 |
| 2320 | 4.57, 0.04 | 2.13, 0.00 | 1.45, 0.71 | 13.2 3.5 2.7 | 2876 |
| 2360 | 4.62, 0.02 | 2.14, 0.00 | 1.69, 0.18 | 13.3 3.5 1.8 | 735 |
| 2400 | 4.65, 0.01 | 2.14, 0.00 | 1.85, 0.08 | 13.4 3.5 2.3 | 315 |
| 2440 | 4.67, 0.01 | 2.14, 0.00 | 1.93, 0.04 | 13.5 3.5 2.7 | 176 |
| 2480 | 4.68, 0.01 | 2.14, 0.00 | 1.99, 0.03 | 13.5 3.5 2.9 | 114 |
| 2520 | 4.70, 0.01 | 2.14, 0.00 | 2.02, 0.02 | 13.6 3.5 3.0 | 80.8 |
| 2560 | 4.71, 0.01 | 2.14, 0.00 | 2.04, 0.01 | 13.6 3.5 3.1 | 60.9 |
| 2600 | 4.72, 0.00 | 2.14, 0.00 | 2.06, 0.01 | 13.6 3.5 3.2 | 48.0 |
| 2640 | 4.72, 0.00 | 2.14, 0.00 | 2.08, 0.01 | 13.7 3.5 3.3 | 39.0 |
| 2680 | 4.73, 0.00 | 2.14, 0.00 | 2.09, 0.01 | 13.7 3.6 3.3 | 32.5 |
| 2720 | 4.73, 0.00 | 2.15, 0.00 | 2.10, 0.01 | 13.7 3.6 3.4 | 27.7 |
| 2760 | 4.74, 0.00 | 2.15, 0.00 | 2.11, 0.00 | 13.7 3.6 3.4 | 23.9 |
| 2800 | 4.74, 0.00 | 2.15, 0.00 | 2.11, 0.00 | 13.7 3.6 3.4 | 20.9 |

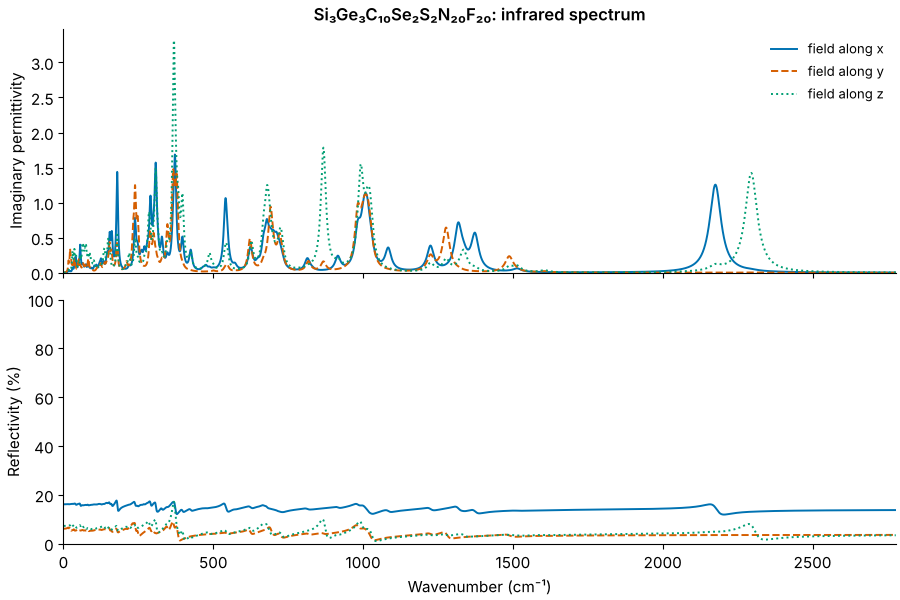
The imaginary permittivity (top) and the reflectivity at normal incidence (bottom) of polymorph S2 of Si3Ge3C10Se2S2N20F20, for light polarised along each Cartesian axis. Each line has an assumed width of 3 cm⁻¹ plus 2% of its frequency.

Without damping, the widest bands of negative permittivity are 2176–2182 cm⁻¹ along x; 1277–1281 cm⁻¹ along y; 2296–2311 cm⁻¹ along z.

## Error bars

The whole strength is 16645 ± 3 km/mol per formula unit. Worked out again, it changes by 1.0 with every frequency raised by 113.58%, as the tests moved the first frozen mode, with its noise added in quadrature; by 2.7 with the Born charges raised by the program's estimate of their error. In quadrature those give 2.9.

The error bars are numerical, and rounded up. They leave out the functional's own error, which is usually the larger, and all effects of temperature.

## Limits

Widths are assumed. Overtones, combinations, free carriers and the shifts that a powder's grains cause are left out.
